# Local structure and the atoms' vibrations: Be3V3Cu2IO12, polymorph S1

The nominal charges in Be3V3Cu2IO12 are Be +2, V +5, Cu +2, I -1 and O -2.

The phonons here are calculated in the learned interatomic potential that was used for the structure search.

Total scattering and X-ray absorption fine structure see distances between atoms, blurred by vibration. Neighbours tend to move together, so the blur is less than their separate motions would give. For two atoms joined by the unit vector d, the mean square relative displacement is σ² = d·U₁·d + d·U₂·d − 2⟨(d·u₁)(d·u₂)⟩, where U is an atom's own mean square displacement and the last term is summed over all the phonons with their phases.

## Polymorph S1

The phonons are the learned potential's, from a supercell of 2982 atoms and a mesh of 8×8×6 wave vectors. Distances are those of its static structure, with no thermal expansion.

### Near contacts

Each row is a set of contacts that symmetry makes equal, in the first shell of its two elements. Two elements are listed if their shortest distance is within 1.25 times the larger of their nearest-neighbour distances. A shell ends at the widest gap in their distances that begins within 1.35 times the shortest. σ² is in Å². The last column is the share of the two atoms' separate motion at 300 K that their moving together removes.

| Pair | Length (Å) | In the primitive cell | σ² at 20 K | σ² at 100 K | σ² at 200 K | σ² at 300 K | σ² at 450 K | σ² at 600 K | Correlation |
| --- | --- | --- | --- | --- | --- | --- | --- | --- | --- |
| Be–O | 1.599 | 4 | 0.0038 | 0.0038 | 0.0039 | 0.0042 | 0.0048 | 0.0057 | 68% |
| Be–O | 1.622 | 4 | 0.0042 | 0.0042 | 0.0043 | 0.0047 | 0.0055 | 0.0065 | 72% |
| Be–O | 1.623 | 4 | 0.0042 | 0.0042 | 0.0043 | 0.0046 | 0.0054 | 0.0063 | 70% |
| Be–O | 1.623 | 4 | 0.0041 | 0.0041 | 0.0042 | 0.0045 | 0.0053 | 0.0063 | 67% |
| Be–O | 1.637 | 4 | 0.0044 | 0.0044 | 0.0045 | 0.0049 | 0.0058 | 0.0069 | 70% |
| Be–O | 1.638 | 4 | 0.0043 | 0.0043 | 0.0044 | 0.0048 | 0.0057 | 0.0069 | 64% |
| V–O | 1.656 | 4 | 0.0014 | 0.0014 | 0.0015 | 0.0015 | 0.0017 | 0.0019 | 87% |
| V–O | 1.664 | 4 | 0.0015 | 0.0015 | 0.0016 | 0.0016 | 0.0018 | 0.0020 | 89% |
| V–O | 1.683 | 4 | 0.0016 | 0.0016 | 0.0016 | 0.0017 | 0.0019 | 0.0021 | 87% |
| V–O | 1.755 | 4 | 0.0018 | 0.0018 | 0.0019 | 0.0020 | 0.0023 | 0.0028 | 82% |
| V–O | 1.756 | 4 | 0.0019 | 0.0019 | 0.0019 | 0.0020 | 0.0023 | 0.0027 | 84% |
| V–O | 1.785 | 4 | 0.0019 | 0.0019 | 0.0020 | 0.0021 | 0.0025 | 0.0029 | 79% |
| Cu–O | 1.963 | 4 | 0.0030 | 0.0031 | 0.0037 | 0.0046 | 0.0061 | 0.0077 | 63% |
| Cu–O | 1.976 | 4 | 0.0031 | 0.0033 | 0.0039 | 0.0049 | 0.0066 | 0.0084 | 61% |
| Cu–O | 2.029 | 4 | 0.0038 | 0.0040 | 0.0051 | 0.0065 | 0.0089 | 0.0115 | 64% |
| Cu–O | 2.326 | 4 | 0.0061 | 0.0078 | 0.0121 | 0.0169 | 0.0246 | 0.0324 | 25% |
| Cu–I | 2.548 | 4 | 0.0020 | 0.0023 | 0.0034 | 0.0047 | 0.0068 | 0.0089 | 74% |

Where a shell is narrow, a measurement sees its thermal σ² and the static variance of its lengths added together. By kind, and split at any gap of over 0.2 Å, these are:

| Pair | Contacts in the primitive cell | Mean length (Å) | Static variance (Å²) | Thermal σ² at 20 K (Å²) | At 300 K | Range of lengths (Å) | Range of σ² at 300 K |
| --- | --- | --- | --- | --- | --- | --- | --- |
| Be–O | 24 | 1.624 | 0.0002 | 0.0041 | 0.0046 | 1.599 to 1.638 | 0.0042 to 0.0049 |
| V–O | 24 | 1.716 | 0.0025 | 0.0017 | 0.0018 | 1.656 to 1.785 | 0.0015 to 0.0021 |
| Cu–O from 1.96 Å | 12 | 1.989 | 0.0008 | 0.0033 | 0.0053 | 1.963 to 2.029 | 0.0046 to 0.0065 |
| Cu–O from 2.33 Å | 4 | 2.326 | 0.0000 | 0.0061 | 0.0169 | 2.326 to 2.326 | 0.0169 to 0.0169 |
| Cu–I | 4 | 2.548 | 0.0000 | 0.0020 | 0.0047 | 2.548 to 2.548 | 0.0047 to 0.0047 |

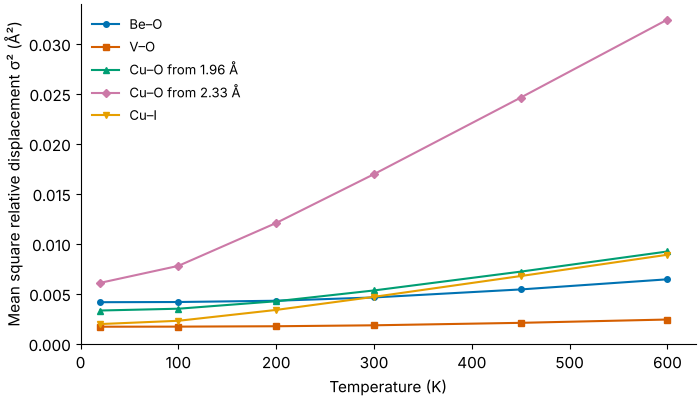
The mean σ² of each kind of near contact in S1. A stiff bond has a small value that rises slowly.

### Pair distribution

Every pair within 13.5 Å adds a Gaussian of variance σ² at its distance. With ρᵢⱼ(r) the pairs of two elements per Å and per atom, each counted from both of its atoms, ρ the atoms per Å³ and w an element's weight, G(r) = Σ wᵢ·wⱼ·ρᵢⱼ(r)/(⟨w⟩²·r) − 4πr·ρ. Here ρ = 1/13.624. For X-rays w is taken as the atomic number, and for neutrons it is the natural element's scattering length in pymatgen's table. That length is negative for V, whose pairs with the other elements give negative peaks. At 300 K, in 1/Å²:

| r (Å) | X-rays | neutrons |
| --- | --- | --- |
| 1.20 | −1.11 | −1.11 |
| 1.30 | −1.20 | −1.20 |
| 1.40 | −1.29 | −1.26 |
| 1.50 | −1.23 | 0.01 |
| 1.60 | 0.09 | 4.59 |
| 1.70 | 2.17 | 1.46 |
| 1.80 | 0.45 | −1.48 |
| 1.90 | −0.67 | −0.45 |
| 2.00 | −0.05 | 0.42 |
| 2.10 | −1.27 | −1.09 |
| 2.20 | −1.76 | −1.69 |
| 2.30 | −1.78 | −1.65 |
| 2.40 | −1.40 | −1.17 |
| 2.50 | 1.19 | 0.20 |
| 2.60 | 1.35 | 1.85 |
| 2.70 | −0.77 | 2.48 |
| 2.80 | −1.35 | 1.56 |
| 2.90 | −1.87 | −0.80 |
| 3.00 | −1.67 | −1.87 |
| 3.10 | −1.02 | −1.67 |
| 3.20 | 0.18 | −1.10 |
| 3.30 | 0.81 | −0.55 |
| 3.40 | 1.66 | −0.32 |
| 3.50 | 2.04 | −0.43 |
| 3.60 | 1.09 | −0.53 |
| 3.70 | 0.13 | −0.22 |
| 3.80 | −0.26 | 0.09 |
| 3.90 | −0.65 | −0.36 |
| 4.00 | −1.18 | −0.93 |
| 4.10 | −1.02 | −0.39 |
| 4.20 | −0.95 | 0.20 |
| 4.30 | −0.77 | 0.49 |
| 4.40 | 0.54 | 0.75 |
| 4.50 | 1.41 | 0.91 |
| 4.60 | 1.52 | 0.82 |
| 4.70 | 0.99 | 0.36 |
| 4.80 | 0.34 | 0.09 |
| 4.90 | 0.36 | 0.30 |
| 5.00 | 0.86 | 0.34 |
| 5.10 | 1.10 | 0.09 |
| 5.20 | 1.12 | −0.10 |
| 5.30 | 1.29 | −0.10 |
| 5.40 | 0.60 | −0.02 |
| 5.50 | −0.70 | 0.13 |
| 5.60 | −0.83 | 0.28 |
| 5.70 | −0.46 | 0.34 |
| 5.80 | −0.87 | 0.34 |
| 5.90 | −1.20 | 0.27 |
| 6.00 | −1.01 | 0.18 |
| 6.10 | −0.80 | −0.10 |
| 6.20 | −1.43 | −0.65 |
| 6.30 | −2.15 | −1.26 |
| 6.40 | −1.79 | −1.60 |
| 6.50 | −1.38 | −1.60 |
| 6.60 | −1.46 | −1.00 |
| 6.70 | −1.08 | −0.04 |
| 6.80 | 0.00 | 0.89 |
| 6.90 | 0.91 | 1.45 |
| 7.00 | 1.26 | 1.60 |
| 7.10 | 1.92 | 1.39 |
| 7.20 | 2.32 | 0.56 |
| 7.30 | 1.49 | −0.17 |
| 7.40 | 0.23 | −0.45 |
| 7.50 | −0.32 | −0.52 |
| 7.60 | 0.11 | −0.14 |
| 7.70 | 1.92 | 0.73 |
| 7.80 | 4.24 | 1.77 |
| 7.90 | 4.27 | 2.00 |
| 8.00 | 1.61 | 1.07 |

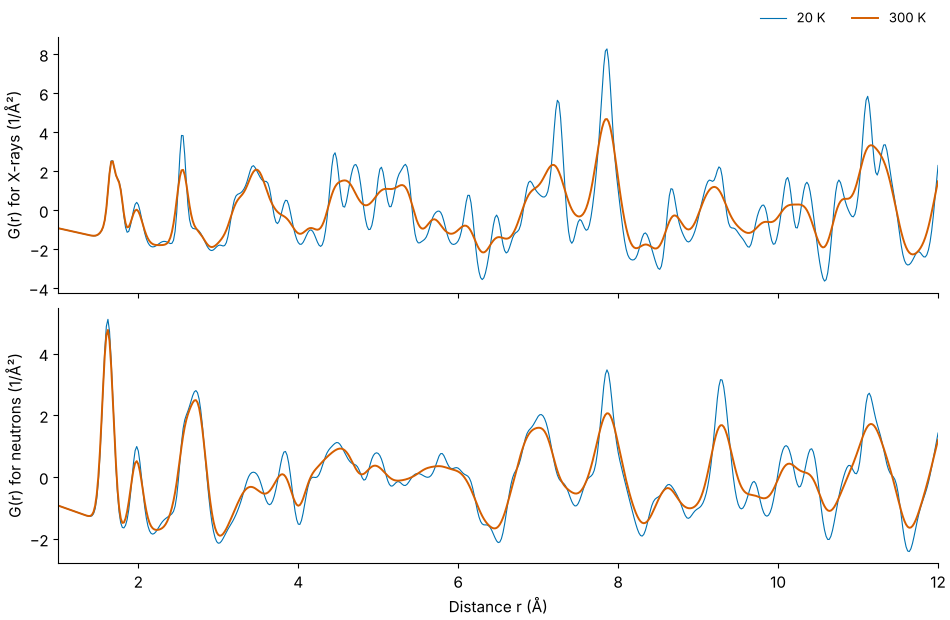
The reduced pair distribution function of S1 at 20 and 300 K, weighted for X-rays and for neutrons. The peaks' widths come from harmonic vibration alone, with no instrument's blur.

### Kinetic energies and isotopes

An atom's kinetic energy K is half of its share of every mode's energy, and its mean force constant is its mass times its mean square angular frequency. K exceeds the classical 3kT/2 by an amount that, when hot, goes as the force constant over the mass, so among one element's sites the stiffest draws the heavy isotopes most. Modes too soft to count elsewhere are given their classical energy here. For a nominal isotope one unit heavier than the element's mean mass m, whether or not it has one, ln β = (K/kT − 3/2)/(m + 1), to first order in the mass. For the first site below at 300 K that is (66.130/25.852 − 1.5)/(9.01 + 1) = 105.67×10⁻³. Between two phases at equilibrium the difference of their 1000 ln β is the vibrational part of the fractionation, per thousand. In the heaviest elements the nucleus's size matters more.

| Element | Atoms | Nearest neighbour (Å) | K at 20 K (meV) | K at 300 K | K at 600 K | Force constant (N/m) | 1000 ln β at 300 K | At 600 K |
| --- | --- | --- | --- | --- | --- | --- | --- | --- |
| Be | 4 | 1.599 | 58.943 | 66.130 | 92.967 | 231 | 105.67 | 29.77 |
| Be | 2 | 1.623 | 59.210 | 66.459 | 93.201 | 235 | 106.95 | 30.22 |
| O | 4 | 1.637 | 43.360 | 56.369 | 87.410 | 262 | 40.03 | 11.21 |
| O | 4 | 1.622 | 42.935 | 57.442 | 88.361 | 292 | 42.47 | 12.29 |
| O | 4 | 1.599 | 41.550 | 57.609 | 88.730 | 306 | 42.85 | 12.71 |
| O | 4 | 1.638 | 41.769 | 56.718 | 87.950 | 281 | 40.82 | 11.83 |
| O | 4 | 1.623 | 43.248 | 56.079 | 87.203 | 256 | 39.37 | 10.98 |
| O | 4 | 1.623 | 44.011 | 56.511 | 87.468 | 263 | 40.35 | 11.28 |
| V | 4 | 1.656 | 39.331 | 55.242 | 86.992 | 808 | 12.26 | 3.51 |
| V | 2 | 1.664 | 38.476 | 54.688 | 86.650 | 777 | 11.85 | 3.39 |
| Cu | 4 | 1.963 | 17.049 | 41.835 | 79.130 | 160 | 1.83 | 0.47 |
| I | 2 | 2.548 | 9.044 | 39.672 | 78.007 | 91 | 0.27 | 0.07 |

## Limits

The motion is harmonic, so the peaks are symmetric. These values have no error bar of their own. The potential has no spins, so magnetic order, its heat capacity and its coupling to the lattice are left out. No separate long-range electric term is added to the phonons, so the splitting of longitudinal from transverse optical modes is missing at Γ and rough near it.
